# Local structure and the atoms' vibrations: NaInAgHgO2, polymorph F1

The nominal charges in NaInAgHgO2 are Na +1, In +1, Ag +1, Hg +1 and O -2.

The phonons here are calculated in the learned interatomic potential that was used for the structure search.

Total scattering and X-ray absorption fine structure see distances between atoms, blurred by vibration. Neighbours tend to move together, so the blur is less than their separate motions would give. For two atoms joined by the unit vector d, the mean square relative displacement is σ² = d·U₁·d + d·U₂·d − 2⟨(d·u₁)(d·u₂)⟩, where U is an atom's own mean square displacement and the last term is summed over all the phonons with their phases.

Polymorph F1 is an ensemble of orderings. This covers ordering F1-1 (Cm, 36 atoms) and ordering F1-37 (Cm, 36 atoms), which stand for 70% and 28% of its weight at 300 K, each for itself and for any uncalculated orderings that are assigned to it.

## Ordering F1-1

The phonons are the learned potential's, from a supercell of 2628 atoms and a mesh of 20×8×4 wave vectors. Distances are those of its static structure, with no thermal expansion.

### Near contacts

Each row is a set of contacts that symmetry makes equal, in the first shell of its two elements. Two elements are listed if their shortest distance is within 1.25 times the larger of their nearest-neighbour distances. A shell ends at the widest gap in their distances that begins within 1.35 times the shortest. σ² is in Å². The last column is the share of the two atoms' separate motion at 300 K that their moving together removes.

| Pair | Length (Å) | In the primitive cell | σ² at 20 K | σ² at 100 K | σ² at 200 K | σ² at 300 K | σ² at 450 K | σ² at 600 K | Correlation |
| --- | --- | --- | --- | --- | --- | --- | --- | --- | --- |
| Na–O | 2.236 | 1 | 0.0050 | 0.0053 | 0.0067 | 0.0086 | 0.0118 | 0.0151 | 54% |
| Na–O | 2.266 | 2 | 0.0052 | 0.0056 | 0.0070 | 0.0090 | 0.0124 | 0.0160 | 48% |
| Na–O | 2.269 | 2 | 0.0053 | 0.0057 | 0.0072 | 0.0093 | 0.0129 | 0.0167 | 49% |
| Na–O | 2.359 | 2 | 0.0063 | 0.0071 | 0.0097 | 0.0130 | 0.0184 | 0.0240 | 35% |
| Na–O | 2.377 | 1 | 0.0058 | 0.0063 | 0.0083 | 0.0109 | 0.0153 | 0.0198 | 33% |
| Na–O | 2.389 | 2 | 0.0058 | 0.0063 | 0.0083 | 0.0109 | 0.0152 | 0.0197 | 31% |
| Na–O | 2.393 | 1 | 0.0070 | 0.0083 | 0.0120 | 0.0164 | 0.0235 | 0.0307 | 30% |
| Na–O | 2.400 | 1 | 0.0060 | 0.0066 | 0.0088 | 0.0116 | 0.0163 | 0.0212 | 30% |
| Na–O | 2.404 | 2 | 0.0060 | 0.0065 | 0.0085 | 0.0113 | 0.0158 | 0.0205 | 30% |
| Na–O | 2.415 | 2 | 0.0061 | 0.0068 | 0.0091 | 0.0121 | 0.0171 | 0.0222 | 28% |
| Na–O | 2.421 | 2 | 0.0062 | 0.0068 | 0.0091 | 0.0121 | 0.0171 | 0.0223 | 28% |
| Na–O | 2.427 | 2 | 0.0063 | 0.0069 | 0.0093 | 0.0124 | 0.0175 | 0.0228 | 28% |
| Na–O | 2.432 | 1 | 0.0072 | 0.0087 | 0.0127 | 0.0175 | 0.0251 | 0.0329 | 23% |
| Na–O | 2.435 | 1 | 0.0064 | 0.0071 | 0.0096 | 0.0129 | 0.0182 | 0.0238 | 26% |
| Na–O | 2.437 | 1 | 0.0063 | 0.0069 | 0.0092 | 0.0122 | 0.0172 | 0.0224 | 27% |
| Na–O | 2.444 | 2 | 0.0064 | 0.0071 | 0.0096 | 0.0128 | 0.0180 | 0.0235 | 26% |
| Na–O | 2.449 | 1 | 0.0066 | 0.0073 | 0.0099 | 0.0133 | 0.0189 | 0.0246 | 25% |
| Na–O | 2.453 | 1 | 0.0063 | 0.0070 | 0.0095 | 0.0127 | 0.0180 | 0.0235 | 24% |
| Ag–O | 2.203 | 1 | 0.0029 | 0.0032 | 0.0040 | 0.0050 | 0.0069 | 0.0088 | 66% |
| Ag–O | 2.267 | 1 | 0.0035 | 0.0041 | 0.0056 | 0.0075 | 0.0105 | 0.0136 | 61% |
| In–O | 2.146 | 2 | 0.0029 | 0.0030 | 0.0034 | 0.0041 | 0.0054 | 0.0069 | 65% |
| In–O | 2.149 | 1 | 0.0028 | 0.0029 | 0.0033 | 0.0040 | 0.0053 | 0.0068 | 64% |
| In–O | 2.162 | 2 | 0.0029 | 0.0030 | 0.0034 | 0.0042 | 0.0055 | 0.0070 | 63% |
| In–O | 2.165 | 1 | 0.0029 | 0.0030 | 0.0034 | 0.0041 | 0.0055 | 0.0070 | 60% |
| In–O | 2.167 | 1 | 0.0030 | 0.0031 | 0.0035 | 0.0043 | 0.0057 | 0.0073 | 62% |
| In–O | 2.168 | 2 | 0.0029 | 0.0030 | 0.0034 | 0.0042 | 0.0056 | 0.0071 | 61% |
| In–O | 2.169 | 1 | 0.0030 | 0.0030 | 0.0035 | 0.0043 | 0.0057 | 0.0072 | 61% |
| In–O | 2.175 | 2 | 0.0029 | 0.0030 | 0.0035 | 0.0043 | 0.0057 | 0.0073 | 61% |
| In–O | 2.175 | 1 | 0.0031 | 0.0032 | 0.0037 | 0.0046 | 0.0061 | 0.0078 | 61% |
| In–O | 2.175 | 2 | 0.0029 | 0.0030 | 0.0035 | 0.0043 | 0.0057 | 0.0073 | 59% |
| In–O | 2.176 | 2 | 0.0029 | 0.0030 | 0.0036 | 0.0044 | 0.0058 | 0.0074 | 59% |
| In–O | 2.179 | 1 | 0.0032 | 0.0033 | 0.0038 | 0.0047 | 0.0063 | 0.0080 | 63% |
| In–O | 2.182 | 2 | 0.0030 | 0.0031 | 0.0036 | 0.0045 | 0.0060 | 0.0076 | 59% |
| In–O | 2.183 | 1 | 0.0030 | 0.0031 | 0.0036 | 0.0044 | 0.0058 | 0.0074 | 60% |
| In–O | 2.189 | 2 | 0.0030 | 0.0032 | 0.0037 | 0.0046 | 0.0062 | 0.0080 | 58% |
| In–O | 2.191 | 2 | 0.0031 | 0.0032 | 0.0037 | 0.0046 | 0.0062 | 0.0079 | 58% |
| In–O | 2.194 | 2 | 0.0031 | 0.0033 | 0.0038 | 0.0048 | 0.0064 | 0.0082 | 58% |
| In–O | 2.195 | 2 | 0.0031 | 0.0032 | 0.0038 | 0.0047 | 0.0064 | 0.0081 | 59% |
| In–O | 2.195 | 1 | 0.0032 | 0.0033 | 0.0039 | 0.0048 | 0.0065 | 0.0083 | 58% |
| In–O | 2.196 | 1 | 0.0031 | 0.0033 | 0.0038 | 0.0048 | 0.0064 | 0.0082 | 58% |
| In–O | 2.220 | 1 | 0.0033 | 0.0035 | 0.0042 | 0.0053 | 0.0073 | 0.0094 | 55% |
| In–O | 2.221 | 2 | 0.0033 | 0.0035 | 0.0042 | 0.0053 | 0.0071 | 0.0092 | 54% |
| In–O | 2.225 | 1 | 0.0034 | 0.0036 | 0.0043 | 0.0055 | 0.0075 | 0.0096 | 54% |
| In–O | 2.245 | 1 | 0.0035 | 0.0037 | 0.0046 | 0.0058 | 0.0080 | 0.0103 | 51% |
| Hg–O | 3.300 | 2 | 0.0065 | 0.0164 | 0.0301 | 0.0441 | 0.0655 | 0.0870 | 0% |
| Hg–O | 3.356 | 1 | 0.0067 | 0.0173 | 0.0320 | 0.0470 | 0.0698 | 0.0927 | −1% |
| Na–Hg | 3.105 | 1 | 0.0051 | 0.0087 | 0.0150 | 0.0217 | 0.0320 | 0.0424 | 38% |
| Na–Hg | 3.235 | 2 | 0.0055 | 0.0092 | 0.0159 | 0.0230 | 0.0340 | 0.0451 | 27% |
| Na–Hg | 3.270 | 2 | 0.0063 | 0.0119 | 0.0212 | 0.0310 | 0.0460 | 0.0611 | 27% |
| Na–Hg | 3.288 | 2 | 0.0056 | 0.0106 | 0.0187 | 0.0272 | 0.0403 | 0.0535 | 21% |
| Na–Hg | 3.383 | 1 | 0.0057 | 0.0109 | 0.0194 | 0.0283 | 0.0420 | 0.0557 | 11% |
| Na–Hg | 3.385 | 2 | 0.0052 | 0.0090 | 0.0155 | 0.0224 | 0.0331 | 0.0439 | 16% |
| Na–Hg | 3.461 | 2 | 0.0071 | 0.0146 | 0.0267 | 0.0392 | 0.0583 | 0.0774 | 19% |
| Ag–Ag | 2.743 | 1 | 0.0022 | 0.0031 | 0.0052 | 0.0074 | 0.0110 | 0.0145 | 59% |
| Ag–Ag | 2.848 | 2 | 0.0030 | 0.0051 | 0.0092 | 0.0134 | 0.0200 | 0.0265 | 67% |
| Ag–Ag | 2.885 | 2 | 0.0033 | 0.0064 | 0.0117 | 0.0173 | 0.0258 | 0.0342 | 66% |
| Ag–Ag | 2.946 | 2 | 0.0035 | 0.0069 | 0.0128 | 0.0188 | 0.0280 | 0.0373 | 50% |
| Ag–Ag | 2.956 | 2 | 0.0036 | 0.0073 | 0.0135 | 0.0199 | 0.0297 | 0.0395 | 54% |
| Ag–Ag | 2.958 | 2 | 0.0036 | 0.0070 | 0.0129 | 0.0191 | 0.0285 | 0.0378 | 54% |
| Ag–Ag | 3.199 | 1 | 0.0061 | 0.0173 | 0.0334 | 0.0498 | 0.0745 | 0.0993 | 22% |
| Ag–Ag | 3.199 | 1 | 0.0070 | 0.0215 | 0.0420 | 0.0627 | 0.0938 | 0.1249 | 20% |
| Ag–Ag | 3.199 | 1 | 0.0061 | 0.0180 | 0.0350 | 0.0522 | 0.0781 | 0.1040 | 13% |
| Ag–Ag | 3.199 | 1 | 0.0057 | 0.0156 | 0.0300 | 0.0447 | 0.0669 | 0.0891 | 20% |
| Ag–Ag | 3.199 | 1 | 0.0057 | 0.0154 | 0.0298 | 0.0444 | 0.0664 | 0.0884 | 23% |
| Ag–Ag | 3.199 | 1 | 0.0055 | 0.0158 | 0.0305 | 0.0455 | 0.0680 | 0.0906 | 15% |
| Ag–Hg | 2.824 | 1 | 0.0022 | 0.0037 | 0.0066 | 0.0097 | 0.0144 | 0.0192 | 65% |
| Ag–Hg | 2.844 | 2 | 0.0025 | 0.0044 | 0.0081 | 0.0119 | 0.0177 | 0.0235 | 69% |
| Ag–Hg | 2.882 | 2 | 0.0026 | 0.0050 | 0.0093 | 0.0136 | 0.0203 | 0.0270 | 58% |
| Ag–Hg | 2.888 | 2 | 0.0027 | 0.0054 | 0.0099 | 0.0147 | 0.0218 | 0.0290 | 69% |
| Ag–Hg | 2.906 | 2 | 0.0027 | 0.0054 | 0.0099 | 0.0146 | 0.0218 | 0.0290 | 61% |
| Ag–Hg | 2.920 | 2 | 0.0027 | 0.0053 | 0.0097 | 0.0143 | 0.0214 | 0.0284 | 57% |
| Ag–Hg | 2.925 | 2 | 0.0029 | 0.0060 | 0.0113 | 0.0167 | 0.0248 | 0.0330 | 60% |
| Ag–Hg | 2.940 | 2 | 0.0030 | 0.0064 | 0.0120 | 0.0178 | 0.0265 | 0.0353 | 57% |
| Ag–Hg | 2.953 | 1 | 0.0030 | 0.0063 | 0.0118 | 0.0175 | 0.0260 | 0.0346 | 46% |
| Ag–Hg | 2.954 | 2 | 0.0034 | 0.0080 | 0.0152 | 0.0226 | 0.0337 | 0.0449 | 67% |
| Ag–Hg | 2.968 | 1 | 0.0030 | 0.0063 | 0.0118 | 0.0174 | 0.0260 | 0.0346 | 43% |
| Ag–Hg | 2.979 | 1 | 0.0033 | 0.0074 | 0.0139 | 0.0207 | 0.0309 | 0.0411 | 45% |
| Ag–Hg | 3.008 | 1 | 0.0034 | 0.0080 | 0.0151 | 0.0224 | 0.0335 | 0.0445 | 35% |
| Ag–Hg | 3.025 | 2 | 0.0032 | 0.0073 | 0.0138 | 0.0205 | 0.0306 | 0.0407 | 44% |
| Ag–Hg | 3.091 | 2 | 0.0039 | 0.0100 | 0.0191 | 0.0284 | 0.0425 | 0.0566 | 37% |
| Ag–Hg | 3.127 | 2 | 0.0039 | 0.0099 | 0.0190 | 0.0283 | 0.0423 | 0.0563 | 25% |
| Ag–Hg | 3.230 | 1 | 0.0055 | 0.0183 | 0.0357 | 0.0533 | 0.0798 | 0.1064 | −8% |
| Hg–Hg | 2.892 | 1 | 0.0020 | 0.0041 | 0.0077 | 0.0114 | 0.0170 | 0.0226 | 74% |
| Hg–Hg | 2.940 | 1 | 0.0022 | 0.0048 | 0.0089 | 0.0132 | 0.0198 | 0.0263 | 57% |
| Hg–Hg | 3.052 | 2 | 0.0030 | 0.0080 | 0.0154 | 0.0229 | 0.0342 | 0.0456 | 57% |
| Hg–Hg | 3.111 | 2 | 0.0030 | 0.0078 | 0.0149 | 0.0222 | 0.0332 | 0.0443 | 51% |
| Hg–Hg | 3.169 | 2 | 0.0030 | 0.0078 | 0.0151 | 0.0224 | 0.0335 | 0.0447 | 41% |
| Hg–Hg | 3.199 | 1 | 0.0032 | 0.0089 | 0.0173 | 0.0258 | 0.0385 | 0.0513 | 40% |
| Hg–Hg | 3.199 | 1 | 0.0047 | 0.0157 | 0.0308 | 0.0461 | 0.0690 | 0.0919 | 30% |
| Hg–Hg | 3.199 | 1 | 0.0034 | 0.0100 | 0.0195 | 0.0291 | 0.0435 | 0.0580 | 36% |
| Hg–Hg | 3.199 | 1 | 0.0032 | 0.0085 | 0.0165 | 0.0245 | 0.0367 | 0.0489 | 36% |
| Hg–Hg | 3.199 | 1 | 0.0044 | 0.0140 | 0.0274 | 0.0409 | 0.0612 | 0.0816 | 31% |
| Hg–Hg | 3.199 | 1 | 0.0039 | 0.0119 | 0.0233 | 0.0347 | 0.0520 | 0.0693 | 42% |

Where a shell is narrow, a measurement sees its thermal σ² and the static variance of its lengths added together. By kind, and split at any gap of over 0.2 Å, these are:

| Pair | Contacts in the primitive cell | Mean length (Å) | Static variance (Å²) | Thermal σ² at 20 K (Å²) | At 300 K | Range of lengths (Å) | Range of σ² at 300 K |
| --- | --- | --- | --- | --- | --- | --- | --- |
| Na–O | 27 | 2.385 | 0.0041 | 0.0061 | 0.0119 | 2.236 to 2.453 | 0.0086 to 0.0175 |
| Ag–O | 2 | 2.235 | 0.0010 | 0.0032 | 0.0063 | 2.203 to 2.267 | 0.0050 to 0.0075 |
| In–O | 36 | 2.184 | 0.0005 | 0.0031 | 0.0046 | 2.146 to 2.245 | 0.0040 to 0.0058 |
| Hg–O | 3 | 3.319 | 0.0007 | 0.0066 | 0.0451 | 3.300 to 3.356 | 0.0441 to 0.0470 |
| Na–Hg | 12 | 3.314 | 0.0100 | 0.0058 | 0.0280 | 3.105 to 3.461 | 0.0217 to 0.0392 |
| Ag–Ag from 2.74 Å | 11 | 2.903 | 0.0043 | 0.0033 | 0.0168 | 2.743 to 2.958 | 0.0074 to 0.0199 |
| Ag–Ag from 3.20 Å | 6 | 3.199 | 0.0000 | 0.0060 | 0.0499 | 3.199 to 3.199 | 0.0444 to 0.0627 |
| Ag–Hg | 28 | 2.963 | 0.0091 | 0.0031 | 0.0196 | 2.824 to 3.230 | 0.0097 to 0.0533 |
| Hg–Hg | 14 | 3.121 | 0.0097 | 0.0032 | 0.0258 | 2.892 to 3.199 | 0.0114 to 0.0461 |

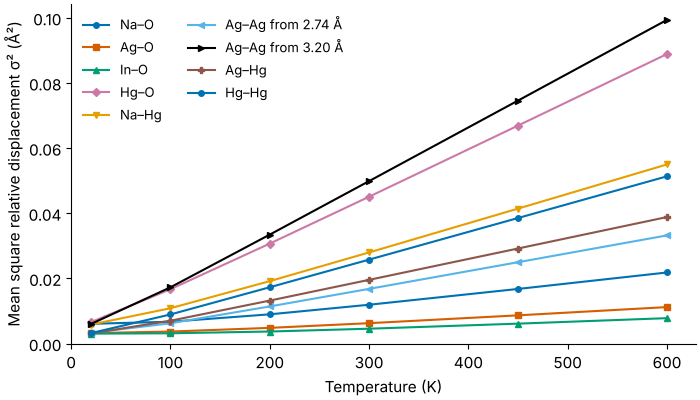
The mean σ² of each kind of near contact in ordering F1-1. A stiff bond has a small value that rises slowly.

### Pair distribution

Every pair within 13.5 Å adds a Gaussian of variance σ² at its distance. With ρᵢⱼ(r) the pairs of two elements per Å and per atom, each counted from both of its atoms, ρ the atoms per Å³ and w an element's weight, G(r) = Σ wᵢ·wⱼ·ρᵢⱼ(r)/(⟨w⟩²·r) − 4πr·ρ. Here ρ = 1/15.333. For X-rays w is taken as the atomic number, and for neutrons it is the natural element's scattering length in pymatgen's table. At 300 K, in 1/Å²:

| r (Å) | X-rays | neutrons |
| --- | --- | --- |
| 1.20 | −0.98 | −0.98 |
| 1.30 | −1.07 | −1.07 |
| 1.40 | −1.15 | −1.15 |
| 1.50 | −1.23 | −1.23 |
| 1.60 | −1.31 | −1.31 |
| 1.70 | −1.39 | −1.39 |
| 1.80 | −1.48 | −1.48 |
| 1.90 | −1.56 | −1.56 |
| 2.00 | −1.58 | −1.52 |
| 2.10 | −0.75 | 0.05 |
| 2.20 | 0.03 | 1.73 |
| 2.30 | −1.28 | −0.17 |
| 2.40 | −1.78 | −0.88 |
| 2.50 | −1.90 | −1.34 |
| 2.60 | −1.68 | −1.67 |
| 2.70 | −0.20 | −1.03 |
| 2.80 | 2.80 | 0.91 |
| 2.90 | 5.29 | 3.27 |
| 3.00 | 5.38 | 3.84 |
| 3.10 | 5.10 | 3.80 |
| 3.20 | 7.01 | 4.59 |
| 3.30 | 2.76 | 2.16 |
| 3.40 | −0.56 | −0.52 |
| 3.50 | −1.81 | −1.60 |
| 3.60 | −2.25 | −1.81 |
| 3.70 | −2.24 | −1.79 |
| 3.80 | −1.67 | −1.05 |
| 3.90 | −1.05 | −0.35 |
| 4.00 | −1.20 | −0.97 |
| 4.10 | −1.28 | −1.47 |
| 4.20 | −1.07 | −1.38 |
| 4.30 | −0.85 | −0.83 |
| 4.40 | −0.88 | −0.76 |
| 4.50 | −1.09 | −1.34 |
| 4.60 | −1.35 | −1.65 |
| 4.70 | −1.57 | −1.69 |
| 4.80 | −1.49 | −1.32 |
| 4.90 | −0.71 | −0.07 |
| 5.00 | 0.94 | 2.21 |
| 5.10 | 1.79 | 2.56 |
| 5.20 | 1.99 | 1.62 |
| 5.30 | 2.45 | 1.90 |
| 5.40 | 2.87 | 2.65 |
| 5.50 | 4.21 | 3.02 |
| 5.60 | 4.37 | 2.53 |
| 5.70 | 2.21 | 1.19 |
| 5.80 | 0.43 | −0.18 |
| 5.90 | −1.00 | −1.53 |
| 6.00 | −1.78 | −2.37 |
| 6.10 | −1.94 | −2.62 |
| 6.20 | −1.73 | −2.46 |
| 6.30 | −0.96 | −1.75 |
| 6.40 | 0.44 | −0.78 |
| 6.50 | −0.12 | −0.82 |
| 6.60 | −0.89 | −0.92 |
| 6.70 | −0.72 | 0.08 |
| 6.80 | −0.27 | 0.96 |
| 6.90 | −0.17 | 0.64 |
| 7.00 | 0.18 | 0.82 |
| 7.10 | 0.67 | 0.93 |
| 7.20 | 1.26 | 0.73 |
| 7.30 | 1.52 | 0.88 |
| 7.40 | 0.98 | 0.95 |
| 7.50 | 0.19 | 0.61 |
| 7.60 | −0.33 | −0.10 |
| 7.70 | −0.28 | −0.47 |
| 7.80 | 0.00 | −0.78 |
| 7.90 | 0.16 | −1.01 |
| 8.00 | 0.20 | −0.62 |

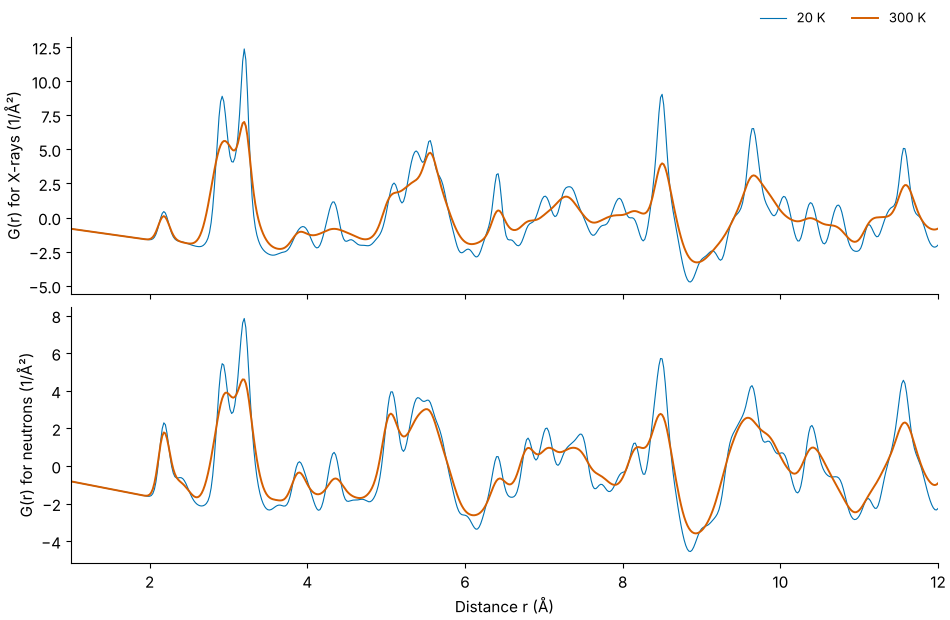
The reduced pair distribution function of ordering F1-1 at 20 and 300 K, weighted for X-rays and for neutrons. The peaks' widths come from harmonic vibration alone, with no instrument's blur.

### Kinetic energies and isotopes

An atom's kinetic energy K is half of its share of every mode's energy, and its mean force constant is its mass times its mean square angular frequency. K exceeds the classical 3kT/2 by an amount that, when hot, goes as the force constant over the mass, so among one element's sites the stiffest draws the heavy isotopes most. Modes too soft to count elsewhere are given their classical energy here. For a nominal isotope one unit heavier than the element's mean mass m, whether or not it has one, ln β = (K/kT − 3/2)/(m + 1), to first order in the mass. For the first site below at 300 K that is (51.043/25.852 − 1.5)/(16.00 + 1) = 27.91×10⁻³. Between two phases at equilibrium the difference of their 1000 ln β is the vibrational part of the fractionation, per thousand. In the heaviest elements the nucleus's size matters more.

| Element | Atoms | Nearest neighbour (Å) | K at 20 K (meV) | K at 300 K | K at 600 K | Force constant (N/m) | 1000 ln β at 300 K | At 600 K |
| --- | --- | --- | --- | --- | --- | --- | --- | --- |
| O | 1 | 2.183 | 38.213 | 51.043 | 84.023 | 167 | 27.91 | 7.36 |
| O | 1 | 2.182 | 38.179 | 51.021 | 84.011 | 167 | 27.86 | 7.34 |
| O | 1 | 2.175 | 39.199 | 51.688 | 84.385 | 177 | 29.38 | 7.77 |
| O | 1 | 2.146 | 39.473 | 51.940 | 84.528 | 181 | 29.95 | 7.93 |
| O | 1 | 2.168 | 38.333 | 51.143 | 84.081 | 169 | 28.14 | 7.42 |
| O | 1 | 2.165 | 38.306 | 51.110 | 84.061 | 168 | 28.06 | 7.40 |
| O | 1 | 2.167 | 39.530 | 51.882 | 84.488 | 179 | 29.82 | 7.89 |
| O | 1 | 2.175 | 38.664 | 51.364 | 84.201 | 172 | 28.64 | 7.56 |
| O | 1 | 2.169 | 38.406 | 51.168 | 84.092 | 169 | 28.19 | 7.44 |
| O | 1 | 2.175 | 38.384 | 51.148 | 84.082 | 169 | 28.15 | 7.43 |
| O | 1 | 2.162 | 38.294 | 51.125 | 84.069 | 168 | 28.10 | 7.41 |
| O | 1 | 2.221 | 36.079 | 49.782 | 83.329 | 149 | 25.04 | 6.57 |
| Na | 1 | 2.400 | 19.359 | 42.105 | 79.247 | 62 | 5.37 | 1.36 |
| Na | 1 | 2.269 | 18.380 | 41.879 | 79.134 | 58 | 5.00 | 1.27 |
| Na | 1 | 2.377 | 19.502 | 42.157 | 79.274 | 63 | 5.45 | 1.38 |
| Na | 1 | 2.236 | 18.333 | 41.824 | 79.105 | 57 | 4.91 | 1.25 |
| Na | 1 | 2.389 | 19.907 | 42.296 | 79.345 | 66 | 5.67 | 1.44 |
| Na | 1 | 2.266 | 18.765 | 41.976 | 79.183 | 60 | 5.16 | 1.31 |
| Ag | 1 | 2.824 | 8.024 | 39.394 | 77.865 | 53 | 0.22 | 0.05 |
| Ag | 1 | 2.203 | 9.610 | 39.782 | 78.064 | 87 | 0.36 | 0.09 |
| Ag | 1 | 2.885 | 8.205 | 39.416 | 77.876 | 55 | 0.23 | 0.06 |
| Ag | 1 | 2.267 | 8.556 | 39.510 | 77.925 | 63 | 0.26 | 0.07 |
| Ag | 1 | 2.743 | 8.519 | 39.477 | 77.907 | 60 | 0.25 | 0.06 |
| Ag | 1 | 2.885 | 8.022 | 39.388 | 77.862 | 52 | 0.22 | 0.05 |
| In | 1 | 2.146 | 16.879 | 41.862 | 79.143 | 292 | 1.03 | 0.27 |
| In | 1 | 2.162 | 16.658 | 41.738 | 79.077 | 279 | 0.99 | 0.25 |
| In | 1 | 2.149 | 16.589 | 41.714 | 79.064 | 277 | 0.98 | 0.25 |
| In | 1 | 2.165 | 17.180 | 41.929 | 79.177 | 298 | 1.05 | 0.27 |
| In | 1 | 2.168 | 16.868 | 41.818 | 79.119 | 287 | 1.02 | 0.26 |
| In | 1 | 2.176 | 16.724 | 41.757 | 79.087 | 281 | 1.00 | 0.26 |
| Hg | 1 | 2.824 | 6.761 | 39.226 | 77.781 | 71 | 0.09 | 0.02 |
| Hg | 1 | 2.954 | 4.673 | 38.966 | 77.650 | 30 | 0.04 | 0.01 |
| Hg | 1 | 2.920 | 6.316 | 39.154 | 77.745 | 60 | 0.07 | 0.02 |
| Hg | 1 | 2.882 | 5.967 | 39.109 | 77.722 | 53 | 0.06 | 0.02 |
| Hg | 1 | 2.888 | 5.623 | 39.078 | 77.706 | 48 | 0.06 | 0.01 |
| Hg | 1 | 2.892 | 5.797 | 39.095 | 77.715 | 50 | 0.06 | 0.02 |

## Ordering F1-37

The phonons are the learned potential's, from a supercell of 2628 atoms and a mesh of 20×8×4 wave vectors. Distances are those of its static structure, with no thermal expansion.

### Near contacts

Each row is a set of contacts that symmetry makes equal, in the first shell of its two elements. Two elements are listed if their shortest distance is within 1.25 times the larger of their nearest-neighbour distances. A shell ends at the widest gap in their distances that begins within 1.35 times the shortest. σ² is in Å². The last column is the share of the two atoms' separate motion at 300 K that their moving together removes.

| Pair | Length (Å) | In the primitive cell | σ² at 20 K | σ² at 100 K | σ² at 200 K | σ² at 300 K | σ² at 450 K | σ² at 600 K | Correlation |
| --- | --- | --- | --- | --- | --- | --- | --- | --- | --- |
| Na–O | 2.243 | 1 | 0.0051 | 0.0054 | 0.0068 | 0.0087 | 0.0120 | 0.0155 | 53% |
| Na–O | 2.263 | 2 | 0.0052 | 0.0055 | 0.0069 | 0.0088 | 0.0122 | 0.0157 | 48% |
| Na–O | 2.271 | 2 | 0.0053 | 0.0057 | 0.0072 | 0.0093 | 0.0129 | 0.0166 | 48% |
| Na–O | 2.362 | 2 | 0.0064 | 0.0071 | 0.0097 | 0.0130 | 0.0184 | 0.0239 | 33% |
| Na–O | 2.387 | 1 | 0.0059 | 0.0065 | 0.0085 | 0.0113 | 0.0158 | 0.0205 | 31% |
| Na–O | 2.392 | 2 | 0.0058 | 0.0064 | 0.0083 | 0.0110 | 0.0154 | 0.0199 | 30% |
| Na–O | 2.396 | 1 | 0.0070 | 0.0082 | 0.0117 | 0.0160 | 0.0229 | 0.0299 | 29% |
| Na–O | 2.404 | 2 | 0.0060 | 0.0065 | 0.0086 | 0.0113 | 0.0159 | 0.0206 | 29% |
| Na–O | 2.411 | 1 | 0.0061 | 0.0068 | 0.0091 | 0.0121 | 0.0170 | 0.0221 | 28% |
| Na–O | 2.413 | 2 | 0.0061 | 0.0067 | 0.0091 | 0.0120 | 0.0170 | 0.0221 | 27% |
| Na–O | 2.416 | 2 | 0.0061 | 0.0067 | 0.0090 | 0.0120 | 0.0168 | 0.0219 | 27% |
| Na–O | 2.425 | 2 | 0.0062 | 0.0069 | 0.0092 | 0.0123 | 0.0173 | 0.0225 | 27% |
| Na–O | 2.440 | 1 | 0.0065 | 0.0072 | 0.0098 | 0.0131 | 0.0185 | 0.0241 | 25% |
| Na–O | 2.440 | 1 | 0.0063 | 0.0070 | 0.0093 | 0.0124 | 0.0175 | 0.0227 | 26% |
| Na–O | 2.443 | 2 | 0.0063 | 0.0070 | 0.0095 | 0.0127 | 0.0179 | 0.0234 | 25% |
| Na–O | 2.451 | 1 | 0.0066 | 0.0073 | 0.0100 | 0.0134 | 0.0190 | 0.0248 | 24% |
| Na–O | 2.457 | 1 | 0.0064 | 0.0071 | 0.0097 | 0.0130 | 0.0184 | 0.0240 | 23% |
| Na–O | 2.478 | 1 | 0.0078 | 0.0100 | 0.0151 | 0.0211 | 0.0305 | 0.0402 | 16% |
| Ag–O | 2.197 | 1 | 0.0029 | 0.0033 | 0.0040 | 0.0051 | 0.0070 | 0.0089 | 66% |
| Ag–O | 2.245 | 1 | 0.0033 | 0.0038 | 0.0051 | 0.0067 | 0.0093 | 0.0120 | 63% |
| In–O | 2.148 | 2 | 0.0029 | 0.0030 | 0.0034 | 0.0042 | 0.0055 | 0.0070 | 65% |
| In–O | 2.156 | 1 | 0.0028 | 0.0029 | 0.0034 | 0.0042 | 0.0055 | 0.0070 | 63% |
| In–O | 2.157 | 2 | 0.0029 | 0.0030 | 0.0034 | 0.0041 | 0.0054 | 0.0069 | 63% |
| In–O | 2.168 | 1 | 0.0030 | 0.0031 | 0.0035 | 0.0043 | 0.0058 | 0.0073 | 62% |
| In–O | 2.168 | 2 | 0.0029 | 0.0030 | 0.0034 | 0.0042 | 0.0056 | 0.0071 | 60% |
| In–O | 2.170 | 1 | 0.0029 | 0.0030 | 0.0035 | 0.0042 | 0.0056 | 0.0071 | 60% |
| In–O | 2.173 | 1 | 0.0030 | 0.0031 | 0.0035 | 0.0043 | 0.0058 | 0.0073 | 60% |
| In–O | 2.176 | 2 | 0.0029 | 0.0031 | 0.0036 | 0.0044 | 0.0058 | 0.0074 | 60% |
| In–O | 2.176 | 2 | 0.0030 | 0.0030 | 0.0035 | 0.0043 | 0.0057 | 0.0073 | 59% |
| In–O | 2.177 | 2 | 0.0029 | 0.0031 | 0.0036 | 0.0044 | 0.0059 | 0.0074 | 59% |
| In–O | 2.179 | 1 | 0.0031 | 0.0032 | 0.0038 | 0.0047 | 0.0063 | 0.0080 | 60% |
| In–O | 2.179 | 1 | 0.0032 | 0.0032 | 0.0038 | 0.0046 | 0.0062 | 0.0079 | 62% |
| In–O | 2.180 | 2 | 0.0030 | 0.0031 | 0.0036 | 0.0044 | 0.0059 | 0.0075 | 58% |
| In–O | 2.186 | 2 | 0.0030 | 0.0031 | 0.0037 | 0.0046 | 0.0061 | 0.0078 | 58% |
| In–O | 2.187 | 1 | 0.0030 | 0.0031 | 0.0036 | 0.0045 | 0.0060 | 0.0076 | 59% |
| In–O | 2.190 | 2 | 0.0031 | 0.0032 | 0.0037 | 0.0046 | 0.0062 | 0.0079 | 58% |
| In–O | 2.192 | 2 | 0.0031 | 0.0032 | 0.0038 | 0.0047 | 0.0063 | 0.0081 | 57% |
| In–O | 2.194 | 2 | 0.0031 | 0.0032 | 0.0038 | 0.0047 | 0.0063 | 0.0081 | 58% |
| In–O | 2.200 | 1 | 0.0033 | 0.0034 | 0.0040 | 0.0050 | 0.0067 | 0.0086 | 57% |
| In–O | 2.205 | 1 | 0.0032 | 0.0033 | 0.0040 | 0.0050 | 0.0067 | 0.0086 | 56% |
| In–O | 2.219 | 2 | 0.0033 | 0.0034 | 0.0041 | 0.0052 | 0.0071 | 0.0091 | 53% |
| In–O | 2.221 | 1 | 0.0033 | 0.0035 | 0.0043 | 0.0054 | 0.0073 | 0.0094 | 54% |
| In–O | 2.233 | 1 | 0.0034 | 0.0036 | 0.0045 | 0.0057 | 0.0078 | 0.0100 | 52% |
| In–O | 2.246 | 1 | 0.0035 | 0.0037 | 0.0046 | 0.0058 | 0.0080 | 0.0103 | 50% |
| Hg–O | 3.263 | 1 | 0.0065 | 0.0159 | 0.0290 | 0.0425 | 0.0631 | 0.0838 | −1% |
| Hg–O | 3.303 | 2 | 0.0063 | 0.0150 | 0.0274 | 0.0401 | 0.0594 | 0.0789 | −3% |
| Na–Hg | 3.207 | 1 | 0.0051 | 0.0085 | 0.0146 | 0.0212 | 0.0312 | 0.0414 | 24% |
| Na–Hg | 3.288 | 2 | 0.0059 | 0.0106 | 0.0187 | 0.0273 | 0.0404 | 0.0537 | 24% |
| Na–Hg | 3.320 | 2 | 0.0051 | 0.0089 | 0.0153 | 0.0222 | 0.0328 | 0.0435 | 17% |
| Na–Hg | 3.337 | 2 | 0.0055 | 0.0101 | 0.0178 | 0.0259 | 0.0383 | 0.0508 | 17% |
| Na–Hg | 3.358 | 2 | 0.0065 | 0.0125 | 0.0225 | 0.0329 | 0.0488 | 0.0648 | 25% |
| Na–Hg | 3.370 | 2 | 0.0062 | 0.0113 | 0.0201 | 0.0293 | 0.0435 | 0.0577 | 22% |
| Ag–Hg | 2.755 | 1 | 0.0019 | 0.0030 | 0.0051 | 0.0075 | 0.0110 | 0.0146 | 62% |
| Ag–Hg | 2.803 | 1 | 0.0022 | 0.0038 | 0.0068 | 0.0100 | 0.0149 | 0.0198 | 73% |
| Ag–Hg | 2.872 | 2 | 0.0026 | 0.0050 | 0.0092 | 0.0136 | 0.0203 | 0.0269 | 63% |
| Ag–Hg | 2.877 | 2 | 0.0026 | 0.0050 | 0.0093 | 0.0137 | 0.0203 | 0.0270 | 70% |
| Ag–Hg | 2.878 | 2 | 0.0027 | 0.0054 | 0.0099 | 0.0147 | 0.0219 | 0.0291 | 71% |
| Ag–Hg | 2.894 | 1 | 0.0026 | 0.0050 | 0.0092 | 0.0136 | 0.0202 | 0.0268 | 57% |
| Ag–Hg | 2.899 | 2 | 0.0028 | 0.0057 | 0.0107 | 0.0158 | 0.0235 | 0.0312 | 56% |
| Ag–Hg | 2.904 | 1 | 0.0026 | 0.0050 | 0.0092 | 0.0136 | 0.0202 | 0.0268 | 54% |
| Ag–Hg | 2.918 | 2 | 0.0027 | 0.0054 | 0.0100 | 0.0148 | 0.0221 | 0.0294 | 56% |
| Ag–Hg | 2.919 | 2 | 0.0028 | 0.0056 | 0.0103 | 0.0152 | 0.0226 | 0.0301 | 61% |
| Ag–Hg | 2.937 | 2 | 0.0029 | 0.0060 | 0.0111 | 0.0164 | 0.0245 | 0.0326 | 62% |
| Ag–Hg | 2.946 | 1 | 0.0029 | 0.0060 | 0.0112 | 0.0166 | 0.0248 | 0.0329 | 48% |
| Ag–Hg | 2.951 | 2 | 0.0033 | 0.0075 | 0.0143 | 0.0211 | 0.0316 | 0.0420 | 65% |
| Ag–Hg | 2.959 | 2 | 0.0030 | 0.0062 | 0.0115 | 0.0170 | 0.0254 | 0.0338 | 55% |
| Ag–Hg | 2.972 | 2 | 0.0031 | 0.0067 | 0.0126 | 0.0187 | 0.0279 | 0.0372 | 53% |
| Ag–Hg | 3.014 | 2 | 0.0035 | 0.0082 | 0.0156 | 0.0232 | 0.0346 | 0.0460 | 38% |
| Ag–Hg | 3.053 | 1 | 0.0037 | 0.0093 | 0.0178 | 0.0265 | 0.0396 | 0.0527 | 23% |
| Ag–Hg | 3.102 | 2 | 0.0038 | 0.0098 | 0.0187 | 0.0278 | 0.0415 | 0.0552 | 25% |
| Hg–Hg | 2.870 | 1 | 0.0019 | 0.0035 | 0.0064 | 0.0095 | 0.0141 | 0.0187 | 66% |
| Hg–Hg | 2.952 | 1 | 0.0021 | 0.0046 | 0.0085 | 0.0127 | 0.0189 | 0.0251 | 59% |
| Hg–Hg | 3.053 | 2 | 0.0025 | 0.0060 | 0.0115 | 0.0170 | 0.0255 | 0.0339 | 46% |
| Hg–Hg | 3.127 | 2 | 0.0027 | 0.0069 | 0.0132 | 0.0196 | 0.0292 | 0.0389 | 41% |
| Hg–Hg | 3.194 | 1 | 0.0031 | 0.0085 | 0.0164 | 0.0244 | 0.0365 | 0.0486 | 40% |
| Hg–Hg | 3.194 | 1 | 0.0046 | 0.0155 | 0.0303 | 0.0453 | 0.0678 | 0.0904 | 28% |
| Hg–Hg | 3.194 | 1 | 0.0034 | 0.0100 | 0.0194 | 0.0289 | 0.0432 | 0.0576 | 38% |
| Hg–Hg | 3.194 | 1 | 0.0033 | 0.0091 | 0.0175 | 0.0261 | 0.0390 | 0.0520 | 41% |
| Hg–Hg | 3.194 | 1 | 0.0044 | 0.0143 | 0.0279 | 0.0417 | 0.0624 | 0.0832 | 30% |
| Hg–Hg | 3.194 | 1 | 0.0032 | 0.0086 | 0.0167 | 0.0249 | 0.0372 | 0.0496 | 45% |
| Hg–Hg | 3.267 | 2 | 0.0034 | 0.0098 | 0.0191 | 0.0284 | 0.0425 | 0.0566 | 31% |
| Hg–Hg | 3.634 | 1 | 0.0049 | 0.0170 | 0.0333 | 0.0498 | 0.0746 | 0.0994 | 2% |

Where a shell is narrow, a measurement sees its thermal σ² and the static variance of its lengths added together. By kind, and split at any gap of over 0.2 Å, these are:

| Pair | Contacts in the primitive cell | Mean length (Å) | Static variance (Å²) | Thermal σ² at 20 K (Å²) | At 300 K | Range of lengths (Å) | Range of σ² at 300 K |
| --- | --- | --- | --- | --- | --- | --- | --- |
| Na–O | 27 | 2.388 | 0.0043 | 0.0061 | 0.0121 | 2.243 to 2.478 | 0.0087 to 0.0211 |
| Ag–O | 2 | 2.221 | 0.0006 | 0.0031 | 0.0059 | 2.197 to 2.245 | 0.0051 to 0.0067 |
| In–O | 36 | 2.185 | 0.0005 | 0.0031 | 0.0046 | 2.148 to 2.246 | 0.0041 to 0.0058 |
| Hg–O | 3 | 3.290 | 0.0004 | 0.0063 | 0.0409 | 3.263 to 3.303 | 0.0401 to 0.0425 |
| Na–Hg | 11 | 3.323 | 0.0021 | 0.0058 | 0.0270 | 3.207 to 3.370 | 0.0212 to 0.0329 |
| Ag–Hg | 30 | 2.932 | 0.0055 | 0.0029 | 0.0171 | 2.755 to 3.102 | 0.0075 to 0.0278 |
| Hg–Hg from 2.87 Å | 14 | 3.134 | 0.0124 | 0.0031 | 0.0245 | 2.870 to 3.267 | 0.0095 to 0.0453 |
| Hg–Hg from 3.63 Å | 1 | 3.634 | 0.0000 | 0.0049 | 0.0498 | 3.634 to 3.634 | 0.0498 to 0.0498 |

### Pair distribution

Every pair within 13.5 Å adds a Gaussian of variance σ² at its distance. With ρᵢⱼ(r) the pairs of two elements per Å and per atom, each counted from both of its atoms, ρ the atoms per Å³ and w an element's weight, G(r) = Σ wᵢ·wⱼ·ρᵢⱼ(r)/(⟨w⟩²·r) − 4πr·ρ. Here ρ = 1/15.288. For X-rays w is taken as the atomic number, and for neutrons it is the natural element's scattering length in pymatgen's table. At 300 K, in 1/Å²:

| r (Å) | X-rays | neutrons |
| --- | --- | --- |
| 1.20 | −0.99 | −0.99 |
| 1.30 | −1.07 | −1.07 |
| 1.40 | −1.15 | −1.15 |
| 1.50 | −1.23 | −1.23 |
| 1.60 | −1.32 | −1.32 |
| 1.70 | −1.40 | −1.40 |
| 1.80 | −1.48 | −1.48 |
| 1.90 | −1.56 | −1.56 |
| 2.00 | −1.58 | −1.53 |
| 2.10 | −0.76 | 0.03 |
| 2.20 | 0.03 | 1.73 |
| 2.30 | −1.29 | −0.18 |
| 2.40 | −1.79 | −0.90 |
| 2.50 | −1.90 | −1.34 |
| 2.60 | −1.65 | −1.64 |
| 2.70 | −0.04 | −0.91 |
| 2.80 | 3.13 | 1.12 |
| 2.90 | 5.59 | 3.44 |
| 3.00 | 5.40 | 3.79 |
| 3.10 | 4.80 | 3.57 |
| 3.20 | 6.68 | 4.45 |
| 3.30 | 2.93 | 2.30 |
| 3.40 | −0.38 | −0.36 |
| 3.50 | −1.70 | −1.53 |
| 3.60 | −2.24 | −1.83 |
| 3.70 | −2.33 | −1.90 |
| 3.80 | −1.84 | −1.24 |
| 3.90 | −1.27 | −0.53 |
| 4.00 | −1.35 | −1.04 |
| 4.10 | −1.24 | −1.40 |
| 4.20 | −0.82 | −1.19 |
| 4.30 | −0.57 | −0.64 |
| 4.40 | −0.74 | −0.66 |
| 4.50 | −1.10 | −1.35 |
| 4.60 | −1.43 | −1.74 |
| 4.70 | −1.61 | −1.75 |
| 4.80 | −1.36 | −1.22 |
| 4.90 | −0.36 | 0.20 |
| 5.00 | 1.29 | 2.44 |
| 5.10 | 1.90 | 2.64 |
| 5.20 | 1.74 | 1.41 |
| 5.30 | 2.00 | 1.50 |
| 5.40 | 2.39 | 2.25 |
| 5.50 | 3.67 | 2.69 |
| 5.60 | 4.02 | 2.38 |
| 5.70 | 2.22 | 1.28 |
| 5.80 | 0.84 | 0.18 |
| 5.90 | −0.27 | −1.03 |
| 6.00 | −1.13 | −2.01 |
| 6.10 | −1.66 | −2.54 |
| 6.20 | −1.85 | −2.64 |
| 6.30 | −1.30 | −2.02 |
| 6.40 | 0.19 | −0.87 |
| 6.50 | 0.21 | −0.48 |
| 6.60 | −0.39 | −0.45 |
| 6.70 | −0.35 | 0.33 |
| 6.80 | −0.16 | 0.97 |
| 6.90 | −0.33 | 0.50 |
| 7.00 | −0.24 | 0.49 |
| 7.10 | 0.07 | 0.54 |
| 7.20 | 0.59 | 0.34 |
| 7.30 | 0.95 | 0.50 |
| 7.40 | 0.64 | 0.61 |
| 7.50 | 0.22 | 0.48 |
| 7.60 | 0.05 | 0.08 |
| 7.70 | 0.18 | −0.11 |
| 7.80 | 0.32 | −0.40 |
| 7.90 | 0.31 | −0.74 |
| 8.00 | 0.23 | −0.52 |

### Kinetic energies and isotopes

An atom's kinetic energy K is half of its share of every mode's energy, and its mean force constant is its mass times its mean square angular frequency. K exceeds the classical 3kT/2 by an amount that, when hot, goes as the force constant over the mass, so among one element's sites the stiffest draws the heavy isotopes most. Modes too soft to count elsewhere are given their classical energy here. For a nominal isotope one unit heavier than the element's mean mass m, whether or not it has one, ln β = (K/kT − 3/2)/(m + 1), to first order in the mass. For the first site below at 300 K that is (51.001/25.852 − 1.5)/(16.00 + 1) = 27.81×10⁻³. Between two phases at equilibrium the difference of their 1000 ln β is the vibrational part of the fractionation, per thousand. In the heaviest elements the nucleus's size matters more.

| Element | Atoms | Nearest neighbour (Å) | K at 20 K (meV) | K at 300 K | K at 600 K | Force constant (N/m) | 1000 ln β at 300 K | At 600 K |
| --- | --- | --- | --- | --- | --- | --- | --- | --- |
| O | 1 | 2.187 | 38.148 | 51.001 | 83.999 | 167 | 27.81 | 7.33 |
| O | 1 | 2.180 | 38.107 | 50.978 | 83.988 | 166 | 27.76 | 7.32 |
| O | 1 | 2.176 | 38.868 | 51.502 | 84.284 | 174 | 28.95 | 7.65 |
| O | 1 | 2.148 | 39.106 | 51.710 | 84.399 | 177 | 29.43 | 7.79 |
| O | 1 | 2.168 | 38.201 | 51.071 | 84.042 | 168 | 27.97 | 7.38 |
| O | 1 | 2.170 | 38.226 | 51.059 | 84.033 | 167 | 27.94 | 7.37 |
| O | 1 | 2.168 | 39.537 | 51.887 | 84.491 | 180 | 29.83 | 7.89 |
| O | 1 | 2.179 | 38.592 | 51.326 | 84.181 | 171 | 28.55 | 7.54 |
| O | 1 | 2.173 | 38.314 | 51.113 | 84.062 | 168 | 28.07 | 7.40 |
| O | 1 | 2.176 | 38.309 | 51.104 | 84.058 | 168 | 28.05 | 7.40 |
| O | 1 | 2.157 | 38.831 | 51.456 | 84.253 | 173 | 28.85 | 7.62 |
| O | 1 | 2.219 | 36.089 | 49.789 | 83.333 | 149 | 25.06 | 6.57 |
| Na | 1 | 2.411 | 19.342 | 42.100 | 79.244 | 62 | 5.36 | 1.36 |
| Na | 1 | 2.271 | 18.518 | 41.906 | 79.147 | 58 | 5.04 | 1.28 |
| Na | 1 | 2.387 | 19.447 | 42.137 | 79.263 | 63 | 5.42 | 1.38 |
| Na | 1 | 2.243 | 18.150 | 41.767 | 79.075 | 56 | 4.82 | 1.22 |
| Na | 1 | 2.392 | 19.842 | 42.274 | 79.334 | 65 | 5.64 | 1.43 |
| Na | 1 | 2.263 | 18.558 | 41.935 | 79.163 | 59 | 5.09 | 1.30 |
| Ag | 1 | 2.880 | 8.282 | 39.423 | 77.879 | 55 | 0.23 | 0.06 |
| Ag | 1 | 2.197 | 9.491 | 39.765 | 78.056 | 86 | 0.35 | 0.09 |
| Ag | 1 | 2.894 | 8.067 | 39.390 | 77.863 | 53 | 0.22 | 0.05 |
| Ag | 1 | 2.803 | 8.377 | 39.455 | 77.896 | 58 | 0.24 | 0.06 |
| Ag | 1 | 2.245 | 8.157 | 39.463 | 77.902 | 59 | 0.24 | 0.06 |
| Ag | 1 | 2.877 | 7.996 | 39.381 | 77.858 | 52 | 0.21 | 0.05 |
| In | 1 | 2.148 | 16.827 | 41.841 | 79.132 | 290 | 1.02 | 0.26 |
| In | 1 | 2.157 | 16.633 | 41.731 | 79.073 | 279 | 0.99 | 0.25 |
| In | 1 | 2.156 | 16.559 | 41.699 | 79.056 | 276 | 0.98 | 0.25 |
| In | 1 | 2.168 | 17.114 | 41.903 | 79.164 | 296 | 1.04 | 0.27 |
| In | 1 | 2.168 | 16.840 | 41.805 | 79.112 | 286 | 1.01 | 0.26 |
| In | 1 | 2.177 | 16.732 | 41.760 | 79.088 | 282 | 1.00 | 0.26 |
| Hg | 1 | 2.870 | 6.629 | 39.203 | 77.769 | 68 | 0.08 | 0.02 |
| Hg | 1 | 2.878 | 5.045 | 39.010 | 77.672 | 37 | 0.04 | 0.01 |
| Hg | 1 | 2.894 | 6.373 | 39.163 | 77.749 | 61 | 0.07 | 0.02 |
| Hg | 1 | 2.870 | 5.998 | 39.124 | 77.729 | 55 | 0.07 | 0.02 |
| Hg | 1 | 2.803 | 6.027 | 39.133 | 77.734 | 57 | 0.07 | 0.02 |
| Hg | 1 | 2.755 | 6.480 | 39.185 | 77.760 | 65 | 0.08 | 0.02 |

## Limits

As a test, six supercells were drawn from the harmonic phonons' own distribution of displacements, with zero-point motion. This is the rms force that the harmonic constants miss in them, as a share of the whole, at the first of 100, 300 and 600 K where it passes 40%. The test's supercell is smaller than the phonons', and has harmonic constants of its own. A large share need not shift an element's mean frequency much.

| T (K) | All atoms of ordering F1-1 | O | Na | Ag | In | Hg |
| --- | --- | --- | --- | --- | --- | --- |
| 300 | 28% | 22% | 26% | 43% | 22% | 51% |
| 600 | 43% | 31% | 37% | 67% | 31% | 60% |

| T (K) | All atoms of ordering F1-37 | Na | Ag | In | O | Hg |
| --- | --- | --- | --- | --- | --- | --- |
| 300 | 28% | 27% | 48% | 23% | 23% | 43% |
| 600 | 52% | 36% | 74% | 31% | 31% | 79% |

The motion is harmonic, so the peaks are symmetric. These values have no error bar of their own. In ordering F1-1 43% of the rms force at 600 K isn't harmonic, so its values at that temperature and above are rough. For Hg in ordering F1-1 51% of the rms force isn't harmonic at 300 K, so that element's motion is rough from there. In ordering F1-37 52% of the rms force at 600 K isn't harmonic, so its values at that temperature and above are rough. For Ag in ordering F1-37 48% of the rms force isn't harmonic at 300 K, so that element's motion is rough from there. No separate long-range electric term is added to the phonons, so the splitting of longitudinal from transverse optical modes is missing at Γ and rough near it. A shell ends at the widest gap in its distances that begins within 1.35 times the shortest. For loose contacts a small change of structure can move that end far, so their counts and means can't be compared between polymorphs. The Hg–O contacts stop at 3.356 Å, and the next is at 3.943 Å. Neutrons are strongly absorbed by natural Hg and In, and that absorption is left out.
